# Polymorphs under pressure: Ta4Se3O19, polymorph S1

DFT here is VASP in r²SCAN+rVV10.

The nominal charges in Ta4Se3O19 are Ta +5, Se +6 and O -2.

## The polymorphs of Ta4Se3O19 under pressure

Pressure favours the denser polymorph, since its free energy rises at a rate equal to its volume. All are counted from S1, which has the lowest free energy at 300 K among those calculated in DFT, though it need not have the lowest static energy. To first order, one that lies ΔF above it and differs in volume by ΔV overtakes it at P = −ΔF/ΔV, where one GPa times one Å³ is 6.2415 meV. The static energy ΔE gives a second estimate, without vibrations or the orderings' entropy.

No new runs are needed for this. A static energy is that of the polymorph's lowest state, as it was relaxed for the ranking in r²SCAN+rVV10 without a U and with spins started parallel in those that keep moments, with no spin–orbit coupling, and a volume is the mean over its states by their shares at 300 K. The free energies are those of the polymorphs' ranking, which adds the learned potential's harmonic vibrations and the orderings' entropy to DFT's energies. A relaxation settles a volume only roughly, so a ΔV within a chosen 0.5%, here 0.068 Å³/atom, is taken to leave the crossing unresolved.

| polymorph | volume (Å³/atom) | ΔV (Å³/atom) | ΔF at 300 K (meV/atom) | static ΔE (meV/atom) | crossing at 300 K (GPa) | static crossing (GPa) |
| --- | --- | --- | --- | --- | --- | --- |
| S1 | 13.688 | 0.000 | 0.00 | 0.00 | — | — |
| S3 | 13.790 | +0.102 | +5.54 | +6.63 | none | none |
| S2 | 13.739 | +0.051 | +5.92 | +6.34 | unresolved | unresolved |
| S5 | 13.598 | -0.090 | +10.47 | +10.31 | above 13.9 | above 13.9 |
| S10 | 14.197 | +0.509 | +14.32 | +19.11 | none | none |
| S11 | 13.788 | +0.100 | +16.18 | +18.91 | none | none |
| S19 | 13.943 | +0.255 | +19.03 | +23.00 | none | none |
| S28 | 14.205 | +0.517 | +19.92 | +24.60 | none | none |
| S38 | 14.518 | +0.830 | +21.08 | +26.44 | none | none |
| S4 | 14.469 | +0.781 | +32.37 | +26.76 | none | none |
| S6 | 14.494 | +0.806 | +36.13 | +29.65 | none | none |
| S88 | 14.811 | +1.123 | +53.86 | +48.42 | none | none |

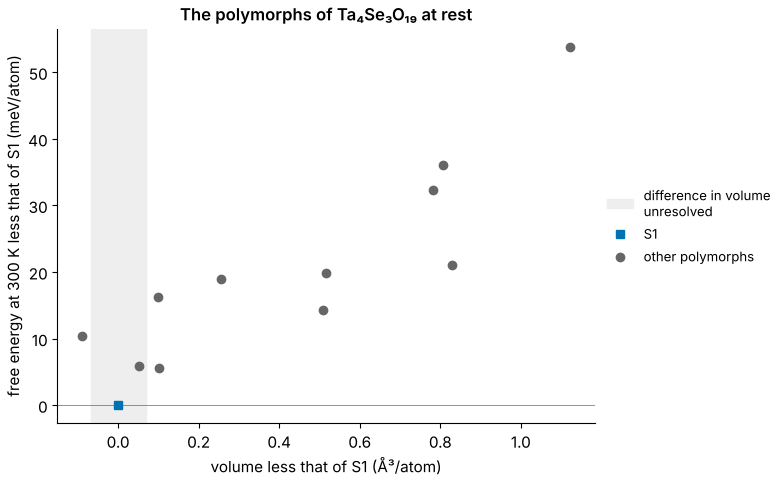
Each polymorph's free energy at 300 K against its static volume, both counted from those of S1. Pressure favours the points to the left.

First order neglects that two polymorphs may compress differently, so it holds only at a pressure that is small beside the bulk modulus. That of S1 is 69.5 GPa, and the order is followed to a fifth of it, 13.9 GPa. No polymorph that is more than 0.5% denser overtakes S1 at 300 K up to 13.9 GPa. Allowing for a volume that is up to 0.068 Å³/atom smaller than calculated, S5 might overtake S1 below 13.9 GPa.

### How far to trust it

The thermal terms are the learned potential's and harmonic, which is poor for a polymorph with soft modes, and nothing here measures their error. The volumes are static ones at rest, so thermal expansion is left out. Only polymorphs that were calculated in DFT are compared, so a denser one that is high at rest would be missed, and so would decomposition into other compounds. The first-order comparison has no U, whose effect on that order wasn't calculated.
